# Phonon polaritons: ScTl8FeBr12Cl2, polymorph F1

The nominal charges in ScTl8FeBr12Cl2 are Sc +3, Tl +1, Fe +3, Br -1 and Cl -1.

## Ordering F1-131 (P1)

It stands for 50% of the polymorph at 300 K. Its modes are its own, so what follows isn't averaged with other orderings.

The modes are from r²SCAN+rVV10 with a Hubbard U of 4.16 eV on Fe, and the response to a field from HSE06, in our DFT code. The log of the vibrations tells of the spins and the U.

Light and a polar vibration of the same frequency mix into a phonon polariton. Its wave vector is k = 2πν√ε(ν), where ε(ν) is ε∞ plus each mode's S/(ν₀² − ν²). The strengths S follow from the Born charges and the modes, and are printed in the log of the infrared spectrum.

With ε∞ of 4.396, 4.695 and 4.720 along x, y and z, and without damping, these give the following. A dash marks a negative permittivity, at which no wave travels. Only the diagonal is used, which is approximate in a crystal of this low symmetry.

| cm⁻¹ | ε xx | ε yy | ε zz | k/2π along x, y, z's fields (cm⁻¹) |
| --- | --- | --- | --- | --- |
| 5.4 | 17.17 | 16.00 | 15.96 | 22 22 22 |
| 10.4 | 18.51 | 16.43 | 16.33 | 45 42 42 |
| 15.4 | 23.97 | 17.61 | 17.11 | 75 65 64 |
| 20.4 | 36.90 | 26.31 | 18.08 | 124 105 87 |
| 25.4 | 15.85 | 19.55 | 20.42 | 101 112 115 |
| 30.4 | 21.75 | 27.08 | 18.71 | 142 158 131 |
| 35.4 | 17.79 | 21.72 | 25.57 | 149 165 179 |
| 40.4 | 24.46 | 22.54 | 30.67 | 200 192 224 |
| 45.4 | 46.20 | 32.50 | 39.68 | 309 259 286 |
| 50.4 | 2.09 | 10.65 | 65.76 | 73 164 409 |
| 55.4 | -25.41 | 63.66 | 145.89 | – 442 669 |
| 60.4 | -12.62 | -58.03 | -10.46 | – – – |
| 65.4 | -0.49 | 2.87 | -8.22 | – 111 – |
| 70.4 | -3.43 | -9.23 | 1.93 | – – 98 |
| 75.4 | 0.56 | 4.27 | 1.49 | 56 156 92 |
| 80.4 | -2.23 | -11.04 | 2.87 | – – 136 |
| 85.4 | 2.29 | -0.57 | 2.66 | 129 – 139 |
| 90.4 | 1.91 | 4.02 | -5.33 | 125 181 – |
| 95.4 | 1.64 | -1.31 | 0.49 | 122 – 67 |
| 100.4 | 1.91 | 0.81 | -1.89 | 139 90 – |
| 105.4 | 4.98 | -4.63 | 2.79 | 235 – 176 |
| 110.4 | 4.62 | 3.83 | -2.60 | 237 216 – |
| 115.4 | 3.89 | 5.05 | 3.32 | 228 259 210 |
| 120.4 | 3.46 | 5.84 | 1.77 | 224 291 160 |
| 125.4 | 3.98 | 3.01 | 3.16 | 250 217 223 |
| 130.4 | 4.31 | 3.38 | 3.64 | 271 240 249 |
| 135.4 | 4.93 | 4.64 | 4.19 | 301 292 277 |
| 140.4 | 6.02 | 6.02 | 4.55 | 344 345 300 |
| 145.4 | 4.38 | 5.56 | 5.46 | 304 343 340 |
| 150.4 | 4.69 | 5.50 | 2.32 | 326 353 229 |
| 155.4 | 4.97 | 3.48 | 4.68 | 346 290 336 |
| 160.4 | 5.48 | 6.20 | 5.54 | 376 399 378 |
| 165.4 | 5.59 | 5.84 | 6.00 | 391 400 405 |
| 170.4 | 6.02 | 6.82 | 6.52 | 418 445 435 |
| 175.4 | 6.55 | 8.43 | 8.39 | 449 509 508 |
| 180.4 | 7.46 | 11.98 | 30.63 | 493 624 998 |
| 185.4 | 12.22 | 40.94 | 1.46 | 648 1186 224 |
| 190.4 | 6.31 | -5.28 | 4.23 | 478 – 391 |
| 195.4 | 9.09 | 1.98 | 5.54 | 589 275 460 |
| 200.4 | 13.86 | 3.52 | 6.75 | 746 376 521 |
| 205.4 | 55.14 | 11.37 | 8.98 | 1525 693 616 |
| 210.4 | -2.09 | 5.84 | 20.48 | – 508 952 |
| 215.4 | 3.21 | 13.62 | 1.31 | 386 795 247 |
| 220.4 | 0.86 | -11.43 | 5.93 | 205 – 537 |
| 225.4 | 4.62 | -0.07 | 51.67 | 484 – 1620 |
| 230.4 | 8.14 | 2.09 | -2.35 | 657 333 – |
| 235.4 | -38.31 | 4.64 | -0.72 | – 507 – |
| 240.4 | -1.20 | 40.37 | 8.77 | – 1527 712 |
| 245.4 | 1.26 | -1.47 | 3.52 | 275 – 460 |
| 250.4 | 2.41 | 1.15 | 7.44 | 388 269 683 |
| 255.4 | 3.67 | 1.17 | -9.25 | 489 276 – |
| 260.4 | 3.40 | 1.93 | -0.18 | 480 362 – |
| 265.4 | 4.16 | 2.44 | 1.49 | 541 414 324 |
| 270.4 | 5.21 | 2.79 | 2.28 | 617 452 408 |
| 275.4 | 7.72 | 3.11 | 2.84 | 765 486 464 |
| 280.4 | 63.09 | 3.96 | 4.47 | 2227 558 593 |
| 285.4 | -2.74 | 3.58 | 3.42 | – 540 528 |
| 290.4 | 0.41 | 4.04 | 4.01 | 186 584 581 |
| 295.4 | 1.45 | 4.93 | 5.04 | 356 656 663 |
| 300.4 | 2.03 | 11.06 | 12.01 | 428 999 1041 |
| 305.4 | 2.31 | 0.11 | -0.38 | 464 103 – |
| 310.4 | 2.56 | 2.08 | 1.86 | 497 448 423 |
| 315.4 | 2.75 | 2.65 | 2.50 | 523 513 499 |
| 320.4 | 2.89 | 2.94 | 2.84 | 545 549 540 |
| 325.4 | 3.01 | 3.12 | 3.05 | 565 575 568 |
| 330.4 | 3.11 | 3.26 | 3.20 | 583 597 591 |
| 335.4 | 3.20 | 3.37 | 3.33 | 600 615 612 |
| 340.4 | 3.27 | 3.45 | 3.42 | 616 633 630 |
| 345.4 | 3.33 | 3.53 | 3.51 | 631 649 647 |
| 350.4 | 3.39 | 3.59 | 3.58 | 645 664 663 |
| 355.4 | 3.44 | 3.65 | 3.64 | 660 679 678 |
| 360.4 | 3.49 | 3.70 | 3.70 | 673 693 693 |
| 365.4 | 3.53 | 3.75 | 3.75 | 687 707 707 |
| 370.4 | 3.57 | 3.79 | 3.79 | 700 721 721 |
| 375.4 | 3.61 | 3.82 | 3.83 | 713 734 735 |
| 380.4 | 3.64 | 3.86 | 3.87 | 726 747 748 |
| 385.4 | 3.67 | 3.89 | 3.90 | 739 760 761 |

Where some of the whole tensor's principal values are negative and others positive the crystal is hyperbolic, and guides light on cones. These are the ranges over which the number of negative values stays the same, leaving out those narrower than 3 cm⁻¹:

| From (cm⁻¹) | To (cm⁻¹) | Signs |
| --- | --- | --- |
| 181 | 184 | one principal value negative |
| 187 | 195 | one principal value negative |
| 206 | 212 | one principal value negative |
| 218 | 226 | one principal value negative |
| 227 | 233 | one principal value negative |
| 235 | 241 | one principal value negative |
| 242 | 248 | one principal value negative |
| 256 | 263 | one principal value negative |
| 281 | 289 | one principal value negative |
| 302 | 309 | one principal value negative |

A flat face binds a surface polariton near where ε rises through −1, and a small sphere resonates where it rises through −2. Taking each axis as if it were isotropic, and leaving out crossings that lie within 1 cm⁻¹ of a mode with strength along that axis:

| Axis | ε = −1 (cm⁻¹) | ε = −2 (cm⁻¹) |
| --- | --- | --- |
| x | 211, 220, 287 | 210, 219, 240, 286 |
| y | 192, 225, 246, 305 | 192, 224, 245, 304 |
| z | 75, 184, 215, 231, 259, 305 | 75, 184, 214, 231, 258, 304 |

With a break of under 0.5 cm⁻¹ taken as none, the widest band in which ε is under −1 is 52.5–67.6 cm⁻¹ along x, 59.6–66.0 cm⁻¹ along y and 56.5–67.8 cm⁻¹ along z. Such a band can end within 1 cm⁻¹ of a mode, and so at a crossing that the table leaves out.

Along x the end at 67.6 cm⁻¹ is only a weak mode's break. With breaks of under 2 cm⁻¹ passed over, as a little damping would close them, the band goes on to 72 cm⁻¹.

Along y the end at 66.0 cm⁻¹ is only a weak mode's break. With breaks of under 2 cm⁻¹ passed over, as a little damping would close them, the band goes on to 73.8 cm⁻¹.

Along z the end at 67.8 cm⁻¹ is only a weak mode's break. With breaks of under 2 cm⁻¹ passed over, as a little damping would close them, the band goes on to 81 cm⁻¹.

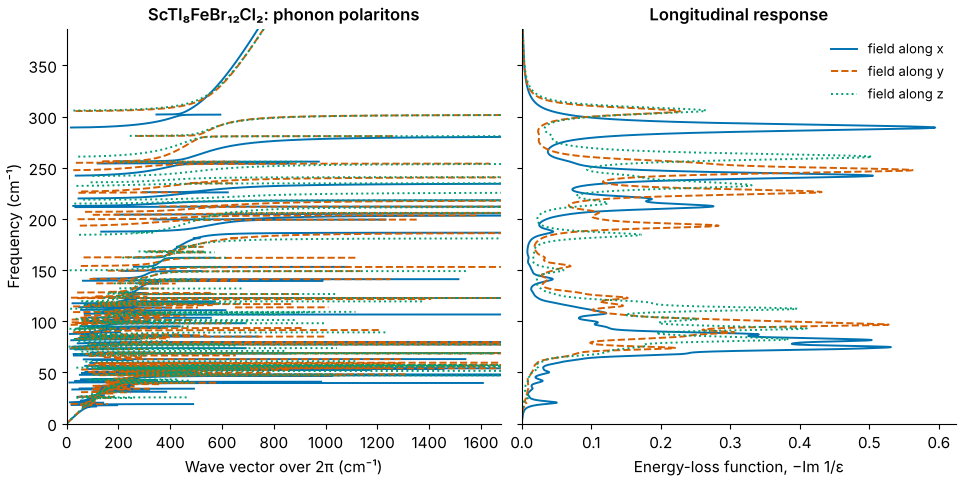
Left: the dispersion of light in ordering F1-131 (P1), without damping, for a field along each Cartesian axis. No wave travels where a curve is missing. Right: the energy-loss function with the assumed widths, which peaks at the longitudinal frequencies.

The widest ranges over which it is hyperbolic without a break, on a grid with steps of 0.06 cm⁻¹, are 218–233, 235–248 and 206–215 cm⁻¹.

## Ordering F1-833 (P1)

It stands for 26% of the polymorph at 300 K. Its modes are its own, so what follows isn't averaged with other orderings.

The modes are from r²SCAN+rVV10 with a Hubbard U of 4.15 eV on Fe, and the response to a field from HSE06, in our DFT code. The log of the vibrations tells of the spins and the U.

Light and a polar vibration of the same frequency mix into a phonon polariton. Its wave vector is k = 2πν√ε(ν), where ε(ν) is ε∞ plus each mode's S/(ν₀² − ν²). The strengths S follow from the Born charges and the modes, and are printed in the log of the infrared spectrum.

With ε∞ of 4.369, 4.721 and 4.691 along x, y and z, and without damping, these give the following. A dash marks a negative permittivity, at which no wave travels. Only the diagonal is used, which is approximate in a crystal of this low symmetry.

| cm⁻¹ | ε xx | ε yy | ε zz | k/2π along x, y, z's fields (cm⁻¹) |
| --- | --- | --- | --- | --- |
| 5.4 | 18.14 | 16.16 | 16.10 | 23 22 22 |
| 10.4 | 20.09 | 16.65 | 16.49 | 47 42 42 |
| 15.4 | 37.09 | 18.92 | 17.31 | 94 67 64 |
| 20.4 | -2.38 | 15.95 | 17.65 | – 81 86 |
| 25.4 | 16.13 | 20.28 | 15.99 | 102 114 102 |
| 30.4 | 21.24 | 17.13 | 20.65 | 140 126 138 |
| 35.4 | 18.08 | 22.56 | 24.07 | 151 168 174 |
| 40.4 | 25.19 | 22.91 | 31.33 | 203 193 226 |
| 45.4 | 66.05 | 35.18 | 39.38 | 369 269 285 |
| 50.4 | -0.44 | 45.19 | 36.56 | – 339 305 |
| 55.4 | -28.74 | 57.84 | 103.49 | – 421 564 |
| 60.4 | -7.69 | -47.90 | -7.48 | – – – |
| 65.4 | -21.29 | -30.73 | -14.98 | – – – |
| 70.4 | -101.05 | -42.86 | -81.33 | – – – |
| 75.4 | -0.32 | 2.32 | -7.07 | – 115 – |
| 80.4 | 1.90 | -17.40 | -2.24 | 111 – – |
| 85.4 | 2.07 | -1.93 | 3.93 | 123 – 169 |
| 90.4 | 2.04 | 0.07 | -8.83 | 129 25 – |
| 95.4 | 3.70 | 5.95 | 2.32 | 184 233 145 |
| 100.4 | 3.06 | -6.10 | -14.73 | 176 – – |
| 105.4 | 8.00 | 2.85 | 12.88 | 298 178 378 |
| 110.4 | 3.11 | 4.45 | -7.23 | 195 233 – |
| 115.4 | 4.00 | 7.60 | 0.76 | 231 318 101 |
| 120.4 | 4.98 | 7.14 | 2.76 | 269 322 200 |
| 125.4 | 3.52 | 3.64 | 2.89 | 235 239 213 |
| 130.4 | 3.28 | 6.52 | 3.66 | 236 333 250 |
| 135.4 | 5.09 | 4.00 | 4.81 | 305 271 297 |
| 140.4 | 4.43 | 4.59 | 5.16 | 296 301 319 |
| 145.4 | 4.81 | 6.02 | 0.84 | 319 357 133 |
| 150.4 | 5.13 | 3.60 | 3.79 | 341 285 293 |
| 155.4 | 4.07 | 5.26 | 4.65 | 314 356 335 |
| 160.4 | 5.34 | 6.11 | 5.28 | 371 396 369 |
| 165.4 | 6.25 | 7.14 | 6.27 | 414 442 414 |
| 170.4 | 4.49 | 7.92 | 4.86 | 361 480 376 |
| 175.4 | 6.18 | 10.82 | 6.61 | 436 577 451 |
| 180.4 | 11.50 | 30.29 | 13.94 | 612 993 674 |
| 185.4 | 5.19 | 0.94 | 4.30 | 422 179 384 |
| 190.4 | 6.50 | -0.40 | 4.56 | 485 – 406 |
| 195.4 | 8.43 | 3.24 | 6.12 | 567 352 483 |
| 200.4 | 15.65 | 5.56 | 7.63 | 793 473 553 |
| 205.4 | -3.58 | 6.83 | 10.43 | – 537 664 |
| 210.4 | 6.87 | 17.25 | 28.99 | 552 874 1133 |
| 215.4 | 11.19 | 38.29 | 47.76 | 720 1333 1489 |
| 220.4 | 5.07 | 6.47 | -3.26 | 496 561 – |
| 225.4 | 0.84 | -14.17 | 0.75 | 206 – 196 |
| 230.4 | 5.39 | -3.49 | 2.40 | 535 – 357 |
| 235.4 | 15.67 | 0.89 | 3.63 | 932 222 448 |
| 240.4 | -4.70 | -17.71 | 2.68 | – – 394 |
| 245.4 | 1.78 | 0.90 | 5.71 | 328 232 587 |
| 250.4 | 4.10 | 1.87 | 9.63 | 507 342 777 |
| 255.4 | -3.50 | 1.73 | -24.26 | – 336 – |
| 260.4 | 3.66 | 2.93 | -0.73 | 498 446 – |
| 265.4 | -2.52 | -0.08 | 1.39 | – – 313 |
| 270.4 | 3.41 | 2.46 | 2.51 | 499 424 428 |
| 275.4 | 5.54 | 2.89 | 3.30 | 648 468 501 |
| 280.4 | 16.47 | 3.21 | 5.11 | 1138 502 634 |
| 285.4 | -3.63 | 3.50 | 3.16 | – 534 508 |
| 290.4 | 0.42 | 3.94 | 4.46 | 187 576 613 |
| 295.4 | 1.69 | 5.03 | 6.81 | 384 663 771 |
| 300.4 | -0.29 | -10.08 | -25.20 | – – – |
| 305.4 | 2.04 | 1.92 | 0.14 | 436 423 116 |
| 310.4 | 2.40 | 2.68 | 1.70 | 481 508 405 |
| 315.4 | 2.63 | 2.99 | 2.31 | 511 545 480 |
| 320.4 | 2.79 | 3.18 | 2.66 | 535 571 523 |
| 325.4 | 2.93 | 3.31 | 2.89 | 557 592 553 |
| 330.4 | 3.04 | 3.41 | 3.07 | 576 610 578 |
| 335.4 | 3.13 | 3.50 | 3.20 | 593 627 600 |
| 340.4 | 3.21 | 3.57 | 3.31 | 610 643 619 |
| 345.4 | 3.28 | 3.63 | 3.40 | 625 658 637 |
| 350.4 | 3.34 | 3.68 | 3.48 | 640 673 654 |
| 355.4 | 3.39 | 3.73 | 3.55 | 655 687 670 |
| 360.4 | 3.44 | 3.78 | 3.61 | 669 701 685 |
| 365.4 | 3.49 | 3.82 | 3.67 | 682 714 700 |
| 370.4 | 3.53 | 3.86 | 3.72 | 696 727 714 |
| 375.4 | 3.57 | 3.89 | 3.76 | 709 740 728 |
| 380.4 | 3.60 | 3.92 | 3.80 | 722 753 742 |

Where some of the whole tensor's principal values are negative and others positive the crystal is hyperbolic, and guides light on cones. These are the ranges over which the number of negative values stays the same, leaving out those narrower than 3 cm⁻¹:

| From (cm⁻¹) | To (cm⁻¹) | Signs |
| --- | --- | --- |
| 182 | 186 | one principal value negative |
| 187 | 194 | one principal value negative |
| 203 | 207 | one principal value negative |
| 212 | 216 | one principal value negative |
| 216 | 224 | one principal value negative |
| 224 | 229 | one principal value negative |
| 229 | 236 | one principal value negative |
| 242 | 245 | one principal value negative |
| 254 | 263 | one principal value negative |
| 282 | 290 | one principal value negative |
| 300 | 307 | one principal value negative |

A flat face binds a surface polariton near where ε rises through −1, and a small sphere resonates where it rises through −2. Taking each axis as if it were isotropic, and leaving out crossings that lie within 1 cm⁻¹ of a mode with strength along that axis:

| Axis | ε = −1 (cm⁻¹) | ε = −2 (cm⁻¹) |
| --- | --- | --- |
| x | 73, 206, 225, 242, 256, 266, 288 | 73, 206, 256, 265, 287 |
| y | 185, 190, 213, 218, 233, 242, 302 | 74, 185, 189, 218, 231, 241, 301 |
| z | 66, 183, 213, 222, 260, 304 | 91, 183, 213, 221, 259, 303 |

With a break of under 0.5 cm⁻¹ taken as none, the widest band in which ε is under −1 is 54.3–68.3 cm⁻¹ along x, 57.6–66.2 cm⁻¹ along y and 215.9–222.5 cm⁻¹ along z. Such a band can end within 1 cm⁻¹ of a mode, and so at a crossing that the table leaves out.

Along x the end at 68.3 cm⁻¹ is only a weak mode's break. With breaks of under 2 cm⁻¹ passed over, as a little damping would close them, the band goes on to 73 cm⁻¹.

Along y the end at 66.2 cm⁻¹ is only a weak mode's break. With breaks of under 2 cm⁻¹ passed over, as a little damping would close them, the band goes on to 89.9 cm⁻¹.

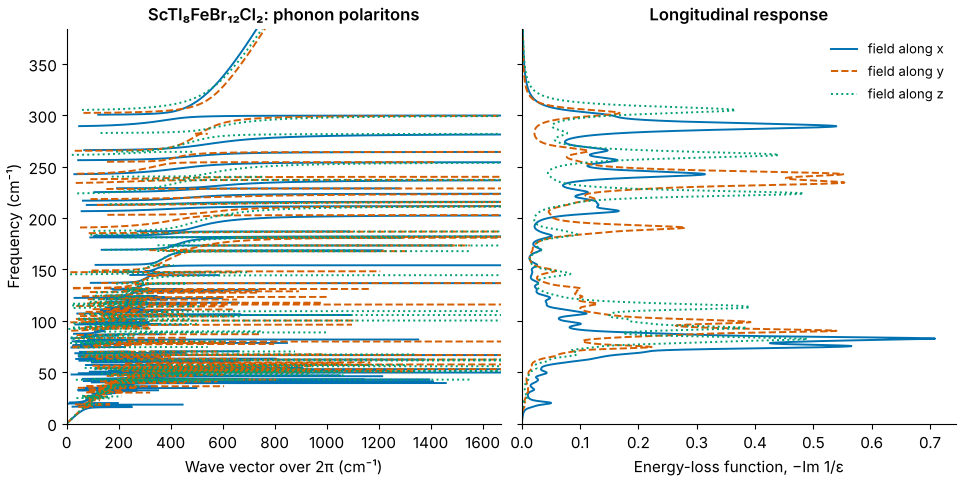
Left: the dispersion of light in ordering F1-833 (P1), without damping, for a field along each Cartesian axis. No wave travels where a curve is missing. Right: the energy-loss function with the assumed widths, which peaks at the longitudinal frequencies.

The widest ranges over which it is hyperbolic without a break, on a grid with steps of 0.06 cm⁻¹, are 216–229, 82–92 and 254–263 cm⁻¹.

## Ordering F1-1 (P2_1)

It stands for 21% of the polymorph at 300 K. Its modes are its own, so what follows isn't averaged with other orderings.

The modes are from r²SCAN+rVV10 with a Hubbard U of 4.16 eV on Fe, and the response to a field from HSE06, in our DFT code. The log of the vibrations tells of the spins and the U.

Light and a polar vibration of the same frequency mix into a phonon polariton. Its wave vector is k = 2πν√ε(ν), where ε(ν) is ε∞ plus each mode's S/(ν₀² − ν²). The strengths S follow from the Born charges and the modes, and are printed in the log of the infrared spectrum.

With ε∞ of 4.398, 4.707 and 4.735 along x, y and z, and without damping, these give the following. A dash marks a negative permittivity, at which no wave travels. Only the diagonal is used, which is approximate in a crystal of this low symmetry.

| cm⁻¹ | ε xx | ε yy | ε zz | k/2π along x, y, z's fields (cm⁻¹) |
| --- | --- | --- | --- | --- |
| 5.4 | 16.25 | 15.70 | 15.78 | 22 21 21 |
| 10.4 | 17.14 | 16.05 | 16.12 | 43 42 42 |
| 15.4 | 19.69 | 16.78 | 16.84 | 68 63 63 |
| 20.4 | 135.66 | 19.24 | 28.22 | 238 89 108 |
| 25.4 | 18.12 | 13.55 | 28.01 | 108 93 134 |
| 30.4 | 20.34 | 18.82 | 19.92 | 137 132 136 |
| 35.4 | 19.19 | 22.69 | 16.21 | 155 169 143 |
| 40.4 | 41.21 | 40.64 | 22.80 | 259 258 193 |
| 45.4 | 33.79 | 34.56 | 33.23 | 264 267 262 |
| 50.4 | 101.24 | 78.83 | 31.48 | 507 447 283 |
| 55.4 | -20.56 | -32.86 | 205.58 | – – 794 |
| 60.4 | -11.21 | -40.21 | -37.04 | – – – |
| 65.4 | -6.00 | -5.92 | -12.47 | – – – |
| 70.4 | -0.63 | -96.67 | -14.06 | – – – |
| 75.4 | -0.12 | 1.44 | 1.70 | – 90 98 |
| 80.4 | -7.68 | -4.37 | -31.85 | – – – |
| 85.4 | 0.96 | 5.13 | 0.25 | 84 193 42 |
| 90.4 | 2.05 | -7.13 | -2.61 | 129 – – |
| 95.4 | 3.57 | 1.96 | 5.28 | 180 134 219 |
| 100.4 | 3.36 | 37.49 | 2.33 | 184 615 153 |
| 105.4 | 4.90 | 2.90 | 2.13 | 233 180 154 |
| 110.4 | 4.76 | -0.92 | 6.31 | 241 – 277 |
| 115.4 | -1.07 | 2.12 | 2.36 | – 168 177 |
| 120.4 | 2.54 | 1.16 | 7.28 | 192 130 325 |
| 125.4 | 3.37 | 3.12 | 4.81 | 230 222 275 |
| 130.4 | 3.84 | 3.46 | 3.55 | 255 243 246 |
| 135.4 | 4.28 | 4.12 | 5.52 | 280 275 318 |
| 140.4 | 4.59 | 5.45 | 9.33 | 301 328 429 |
| 145.4 | 4.71 | 4.28 | 2.81 | 316 301 244 |
| 150.4 | 5.08 | 5.51 | 5.48 | 339 353 352 |
| 155.4 | 5.55 | 4.90 | 5.19 | 366 344 354 |
| 160.4 | 7.14 | 5.55 | 6.98 | 429 378 424 |
| 165.4 | 4.06 | 6.24 | 6.05 | 333 413 407 |
| 170.4 | 5.29 | 6.74 | 7.64 | 392 442 471 |
| 175.4 | 6.00 | 8.80 | 11.02 | 430 520 582 |
| 180.4 | 8.34 | 26.67 | 36.60 | 521 932 1091 |
| 185.4 | 5.78 | 0.41 | -4.84 | 446 118 – |
| 190.4 | 7.03 | 4.00 | 1.65 | 505 381 245 |
| 195.4 | 8.56 | 5.80 | 4.05 | 572 471 393 |
| 200.4 | 12.28 | 9.57 | 6.32 | 702 620 504 |
| 205.4 | 70.09 | 2.06 | 19.20 | 1720 295 900 |
| 210.4 | -3.43 | 5.08 | 7.29 | – 474 568 |
| 215.4 | 8.08 | 9.28 | 38.82 | 612 656 1342 |
| 220.4 | 0.25 | 0.96 | -5.29 | 109 215 – |
| 225.4 | 2.20 | 8.35 | 0.68 | 334 651 185 |
| 230.4 | 3.12 | 73.88 | 4.50 | 407 1980 489 |
| 235.4 | 3.74 | -4.76 | -15.59 | 455 – – |
| 240.4 | 4.34 | -0.24 | -0.63 | 501 – – |
| 245.4 | 4.93 | 1.31 | 0.99 | 545 281 244 |
| 250.4 | 5.65 | 2.16 | 1.76 | 595 368 332 |
| 255.4 | 6.72 | 2.73 | 2.26 | 662 422 384 |
| 260.4 | 8.72 | 3.18 | 2.63 | 769 464 423 |
| 265.4 | 14.85 | 3.60 | 2.97 | 1023 504 457 |
| 270.4 | -111.10 | 2.99 | 2.65 | – 467 440 |
| 275.4 | -6.09 | 4.24 | 3.41 | – 567 508 |
| 280.4 | -1.45 | 4.81 | 3.72 | – 615 541 |
| 285.4 | 0.23 | 5.70 | 4.12 | 136 681 580 |
| 290.4 | 1.11 | 7.83 | 4.82 | 305 813 638 |
| 295.4 | 1.65 | 29.50 | 7.18 | 380 1605 791 |
| 300.4 | 2.02 | -3.27 | -6.07 | 427 – – |
| 305.4 | 2.30 | 0.59 | 1.34 | 464 236 354 |
| 310.4 | 2.52 | 1.73 | 2.34 | 493 409 475 |
| 315.4 | 2.69 | 2.30 | 2.77 | 518 478 524 |
| 320.4 | 2.84 | 2.65 | 3.02 | 540 521 556 |
| 325.4 | 2.96 | 2.89 | 3.19 | 559 553 581 |
| 330.4 | 3.06 | 3.07 | 3.32 | 578 579 602 |
| 335.4 | 3.15 | 3.21 | 3.42 | 595 601 620 |
| 340.4 | 3.22 | 3.32 | 3.50 | 611 621 637 |
| 345.4 | 3.29 | 3.42 | 3.58 | 627 639 653 |
| 350.4 | 3.35 | 3.50 | 3.64 | 642 656 669 |
| 355.4 | 3.41 | 3.57 | 3.70 | 656 672 683 |
| 360.4 | 3.46 | 3.64 | 3.75 | 670 687 698 |
| 365.4 | 3.50 | 3.69 | 3.79 | 684 702 711 |
| 370.4 | 3.54 | 3.74 | 3.83 | 697 716 725 |
| 375.4 | 3.58 | 3.79 | 3.87 | 710 730 738 |

Where some of the whole tensor's principal values are negative and others positive the crystal is hyperbolic, and guides light on cones. These are the ranges over which the number of negative values stays the same, leaving out those narrower than 3 cm⁻¹:

| From (cm⁻¹) | To (cm⁻¹) | Signs |
| --- | --- | --- |
| 89 | 92 | two negative |
| 182 | 185 | two negative |
| 185 | 189 | one principal value negative |
| 207 | 216 | one principal value negative |
| 220 | 225 | one principal value negative |
| 231 | 234 | one principal value negative |
| 234 | 241 | two negative |
| 270 | 284 | one principal value negative |
| 299 | 303 | two negative |

A flat face binds a surface polariton near where ε rises through −1, and a small sphere resonates where it rises through −2. Taking each axis as if it were isotropic, and leaving out crossings that lie within 1 cm⁻¹ of a mode with strength along that axis:

| Axis | ε = −1 (cm⁻¹) | ε = −2 (cm⁻¹) |
| --- | --- | --- |
| x | 52, 74, 82, 212, 219, 281 | 52, 73, 81, 211, 218, 279 |
| y | 75, 78, 93, 102, 185, 205, 220, 239, 302 | 74, 78, 92, 102, 184, 204, 220, 238, 301 |
| z | 67, 74, 85, 91, 143, 187, 207, 223, 240, 302 | 67, 74, 91, 98, 143, 187, 207, 222, 239, 301 |

With a break of under 0.5 cm⁻¹ taken as none, the widest band in which ε is under −1 is 54.3–70.3 cm⁻¹ along x, 57.1–69.8 cm⁻¹ along y and 58.6–67.3 cm⁻¹ along z. Such a band can end within 1 cm⁻¹ of a mode, and so at a crossing that the table leaves out.

Along x the end at 70.3 cm⁻¹ is only a weak mode's break. With breaks of under 2 cm⁻¹ passed over, as a little damping would close them, the band goes on to 74.2 cm⁻¹.

Along y the end at 69.8 cm⁻¹ is only a weak mode's break. With breaks of under 2 cm⁻¹ passed over, as a little damping would close them, the band goes on to 78.3 cm⁻¹.

Along z the end at 67.3 cm⁻¹ is only a weak mode's break. With breaks of under 2 cm⁻¹ passed over, as a little damping would close them, the band goes on to 74.3 cm⁻¹.

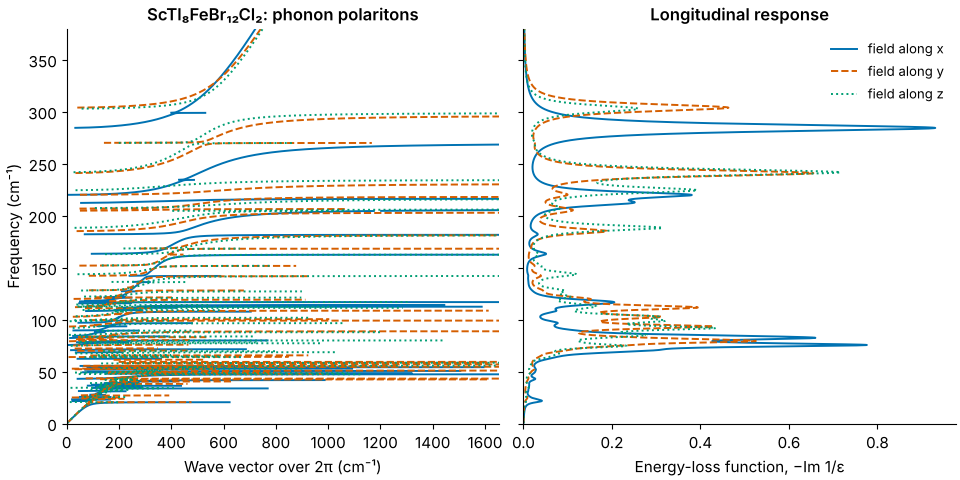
Left: the dispersion of light in ordering F1-1 (P2_1), without damping, for a field along each Cartesian axis. No wave travels where a curve is missing. Right: the energy-loss function with the assumed widths, which peaks at the longitudinal frequencies.

The widest ranges over which it is hyperbolic without a break, on a grid with steps of 0.06 cm⁻¹, are 270–284, 231–242 and 206–216 cm⁻¹.
